# The electronic structure of MnSn4HN3, state by state (part 1 of 3)

The nominal charges in MnSn4HN3 are Mn +2, Sn +2, H -1 and N -3. A search with a learned interatomic potential found its low states, of which a few were chosen to stand for the rest. The states were relaxed in DFT (VASP 6.6.1, r²SCAN+rVV10, PAW, a cutoff of 600 eV, no spin-orbit coupling and no U), keeping their symmetry. They were picked by the potential's energies, as the lowest states of the close polymorphs and of some unlike ones, with samples of the orderings, so some low states are left out. The relaxations used a coarser k-mesh than the final energies and bands. Spins started parallel, so other magnetic orders weren't tried here. A structure is given by its space group, its conventional cell in Å and degrees, and one atom of each site, with its Wyckoff position and fractional coordinates. Wave vectors and meshes refer to the primitive cell that was calculated, which isn't always the one printed. An atom's neighbours are those within 1.2 times the distance of its nearest, with each distance scaled by the two atoms' covalent radii, and any within the sum of those radii.

F1-1, one ordering of polymorph F1, has 9 atoms in the cell that was calculated.
Its relaxation, from the learned potential's structure, with the volume in Å³/atom, the pressure in GPa, the largest force in eV/Å and the energy in meV/atom above the last step's:
16.996 +0.70 0.447 +4.11
17.338 -0.42 0.446 +4.93
17.101 -0.01 0.190 +0.42
17.107 +0.10 0.060 +0.07
17.134 -0.04 0.028 +0.02
17.126 -0.02 0.008 0.00
Relaxed:
Pm; a 4.857, b 3.378, c 9.680, α 90.0, β 103.9, γ 90.0
Mn 1a 0.014 0.000 0.944
Sn 1b 0.572 0.500 0.146
Sn 1b 0.392 0.500 0.756
Sn 1a 0.852 0.000 0.581
Sn 1b 0.359 0.500 0.405
H 1a 0.980 0.000 0.208
N 1a 0.673 0.000 0.770
N 1a 0.822 0.000 0.115
N 1b 0.264 0.500 0.953
Mn has 4 N at 2.06–2.09 Å; Sn has 0 to 3 N at 2.09–2.21 Å; H–N contacts of 1.03 Å.
By those neighbours, the Mn polyhedra share corners with one another and form chains; the Sn polyhedra share corners with one another and form isolated groups and chains. All the bonds between cations and anions together form isolated groups and sheets.

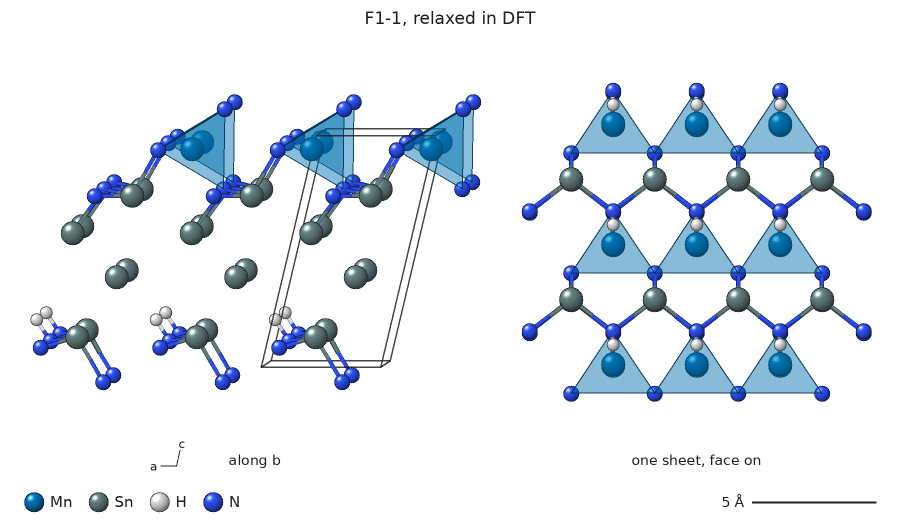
F1-1, relaxed in DFT, seen along b (left) and as one sheet, face on (right), with its conventional cell outlined. Polyhedra are drawn round Mn.

Volume 17.13 Å³/atom. Energy 0.0 meV/atom above DFT's lowest, where the learned potential had 0.0 above its own lowest of these.
On the final k-mesh, 10×7×4, the largest force is 0.080 eV/Å.
It is a metal, with 0.228 states per eV and atom at the Fermi level (0.133 up and 0.095 down), whose weight in the atoms' spheres is 33% Sn p, 23% N p, 22% Mn d, 12% Sn s and 4% Sn d.
The net moment's size is 4.64 μB for the 9 atoms, with Mn 4.06 in the atoms' spheres.
The relaxation and the bands in r²SCAN+rVV10 took 2109 s on 16 CPU cores (Intel(R) Xeon(R) Processor).
The bands nearest the Fermi level, in eV from it, for the up spin:
Γ: -3.96 -3.89 -3.60 -2.62 -2.25 -2.20 -1.42 -0.89 0.05 0.37 1.45 2.23 2.95 3.68 3.87 4.25
Z: -3.91 -3.62 -3.32 -2.55 -2.42 -2.28 -2.26 -1.87 -1.39 -1.03 -0.16 1.30 1.86 2.12 3.22 3.68
D: -4.19 -3.75 -3.32 -2.89 -2.55 -2.53 -1.95 -1.50 -1.20 -0.58 0.26 0.67 1.78 2.62 2.80 3.40
B: -3.96 -3.60 -3.37 -2.63 -2.25 -2.21 -1.27 -0.67 -0.33 0.37 1.14 2.16 2.82 3.48 3.67 4.62
A: -3.78 -3.07 -3.00 -2.62 -2.33 -2.19 -0.90 -0.60 0.05 0.36 0.93 2.29 3.60 4.32 4.45 5.16
E: -4.03 -3.88 -3.56 -2.87 -2.76 -2.49 -2.03 -1.63 -1.26 -1.20 -0.67 1.65 2.21 2.50 3.10 4.29
C_2: -4.14 -3.59 -3.37 -2.97 -2.49 -2.42 -2.16 -2.06 -1.70 -1.27 -0.50 1.68 2.44 2.71 3.26 4.28
Y_2: -3.78 -3.14 -3.07 -2.66 -2.32 -1.84 -0.98 -0.75 0.05 0.16 1.07 2.48 3.68 4.27 4.42 5.29
0.1 of the way from Γ to Z: -3.97 -3.88 -3.69 -2.62 -2.25 -2.23 -1.40 -0.88 0.05 0.31 1.52 2.22 2.99 3.23 3.95 4.37
0.2 of the way from Γ to Z: -4.03 -3.91 -3.78 -2.61 -2.33 -2.17 -1.36 -0.84 -0.01 0.23 1.69 1.98 2.63 3.10 4.11 4.50
0.3 of the way from Γ to Z: -4.31 -3.86 -3.71 -2.62 -2.40 -2.08 -1.34 -0.83 -0.21 0.16 1.24 1.88 2.56 3.25 3.85 4.49
0.4 of the way from Γ to Z: -4.55 -3.78 -3.60 -2.65 -2.44 -1.98 -1.32 -0.85 -0.46 -0.21 0.75 1.97 2.57 3.03 3.62 4.29
0.5 of the way from Γ to Z: -4.58 -3.70 -3.44 -2.68 -2.47 -1.94 -1.30 -0.93 -0.87 -0.68 0.68 1.75 2.27 3.01 3.76 3.94
0.6 of the way from Γ to Z: -4.43 -3.64 -3.27 -2.72 -2.53 -2.13 -1.48 -1.07 -1.01 -0.90 0.49 1.35 2.18 3.09 3.38 3.87
0.7 of the way from Γ to Z: -4.27 -3.59 -3.15 -2.80 -2.66 -2.36 -1.58 -1.33 -1.05 -0.81 -0.06 1.34 2.07 2.88 3.07 3.81
0.8 of the way from Γ to Z: -4.12 -3.53 -3.28 -2.79 -2.66 -2.38 -1.67 -1.60 -1.20 -0.67 -0.48 1.46 1.84 2.59 2.95 3.94
0.9 of the way from Γ to Z: -3.99 -3.55 -3.35 -2.63 -2.58 -2.34 -1.99 -1.74 -1.35 -0.94 -0.27 1.41 1.77 2.29 3.08 3.87
0.1 of the way from Z to D: -3.92 -3.63 -3.32 -2.55 -2.46 -2.29 -2.22 -1.86 -1.39 -1.01 -0.15 1.28 1.86 2.14 3.22 3.67
0.2 of the way from Z to D: -3.94 -3.63 -3.32 -2.55 -2.54 -2.32 -2.16 -1.81 -1.38 -0.97 -0.14 1.22 1.85 2.19 3.19 3.65
0.3 of the way from Z to D: -3.96 -3.65 -3.32 -2.62 -2.55 -2.36 -2.10 -1.75 -1.37 -0.91 -0.11 1.14 1.84 2.26 3.16 3.63
0.4 of the way from Z to D: -4.00 -3.67 -3.32 -2.70 -2.55 -2.40 -2.05 -1.69 -1.35 -0.83 -0.07 1.04 1.83 2.34 3.11 3.59
0.5 of the way from Z to D: -4.04 -3.68 -3.32 -2.76 -2.56 -2.44 -2.02 -1.63 -1.32 -0.76 -0.02 0.95 1.82 2.41 3.05 3.55
0.6 of the way from Z to D: -4.09 -3.70 -3.32 -2.81 -2.56 -2.47 -1.99 -1.58 -1.29 -0.69 0.05 0.86 1.81 2.48 2.98 3.51
0.7 of the way from Z to D: -4.13 -3.72 -3.32 -2.85 -2.56 -2.50 -1.97 -1.54 -1.25 -0.64 0.13 0.78 1.80 2.54 2.92 3.46
0.8 of the way from Z to D: -4.16 -3.74 -3.32 -2.87 -2.56 -2.51 -1.96 -1.52 -1.23 -0.60 0.20 0.72 1.79 2.59 2.86 3.43
0.9 of the way from Z to D: -4.18 -3.75 -3.32 -2.89 -2.56 -2.53 -1.96 -1.50 -1.20 -0.58 0.24 0.68 1.78 2.62 2.81 3.41
0.1 of the way from D to B: -4.18 -3.69 -3.47 -2.93 -2.56 -2.30 -1.91 -1.47 -1.23 -0.55 0.05 0.96 1.74 2.65 2.73 3.46
0.2 of the way from D to B: -4.17 -3.69 -3.48 -2.94 -2.62 -1.94 -1.76 -1.37 -1.31 -0.63 0.01 1.40 1.66 2.41 2.98 3.52
0.3 of the way from D to B: -4.25 -3.76 -3.18 -2.91 -2.67 -1.79 -1.40 -1.39 -1.23 -0.87 0.31 1.45 1.94 2.18 3.34 3.56
0.4 of the way from D to B: -4.42 -3.77 -3.02 -2.87 -2.51 -1.61 -1.45 -1.20 -1.01 -0.95 0.69 1.40 2.04 2.36 3.58 3.83
0.5 of the way from D to B: -4.56 -3.80 -3.03 -2.88 -2.32 -1.71 -1.29 -0.93 -0.89 -0.67 0.76 1.56 2.16 2.58 3.79 4.02
0.6 of the way from D to B: -4.50 -3.86 -3.11 -2.83 -2.25 -1.90 -1.26 -0.76 -0.59 -0.17 0.75 1.56 2.58 2.78 3.75 4.08
0.7 of the way from D to B: -4.30 -3.93 -3.21 -2.76 -2.24 -2.06 -1.24 -0.66 -0.42 0.14 1.12 1.62 2.48 3.36 3.58 3.99
0.8 of the way from D to B: -4.11 -3.92 -3.29 -2.67 -2.25 -2.17 -1.25 -0.62 -0.35 0.23 1.22 2.19 2.49 3.13 3.66 4.25
0.9 of the way from D to B: -4.02 -3.71 -3.35 -2.63 -2.23 -2.22 -1.26 -0.65 -0.33 0.32 1.17 2.20 2.90 3.24 3.54 4.54
0.1 of the way from B to Γ: -3.96 -3.60 -3.38 -2.64 -2.25 -2.21 -1.28 -0.67 -0.32 0.37 1.15 2.17 2.80 3.50 3.67 4.62
0.2 of the way from B to Γ: -3.96 -3.60 -3.40 -2.66 -2.25 -2.21 -1.28 -0.68 -0.30 0.37 1.20 2.19 2.75 3.55 3.67 4.63
0.3 of the way from B to Γ: -3.96 -3.60 -3.44 -2.68 -2.25 -2.21 -1.30 -0.70 -0.27 0.37 1.26 2.22 2.68 3.62 3.67 4.64
0.4 of the way from B to Γ: -3.96 -3.60 -3.49 -2.69 -2.25 -2.21 -1.32 -0.72 -0.23 0.37 1.32 2.26 2.61 3.67 3.69 4.63
0.5 of the way from B to Γ: -3.96 -3.60 -3.57 -2.69 -2.25 -2.21 -1.34 -0.76 -0.17 0.37 1.38 2.30 2.58 3.67 3.75 4.59
0.6 of the way from B to Γ: -3.96 -3.66 -3.60 -2.68 -2.25 -2.21 -1.36 -0.79 -0.11 0.37 1.42 2.31 2.61 3.68 3.81 4.52
0.7 of the way from B to Γ: -3.96 -3.74 -3.60 -2.66 -2.25 -2.20 -1.39 -0.83 -0.04 0.37 1.45 2.28 2.71 3.68 3.85 4.43
0.8 of the way from B to Γ: -3.96 -3.82 -3.60 -2.64 -2.25 -2.20 -1.40 -0.86 0.01 0.37 1.45 2.25 2.82 3.68 3.87 4.34
0.9 of the way from B to Γ: -3.96 -3.87 -3.60 -2.63 -2.25 -2.20 -1.41 -0.89 0.04 0.37 1.45 2.24 2.91 3.68 3.87 4.27
0.1 of the way from Γ to A: -3.95 -3.88 -3.59 -2.67 -2.30 -2.21 -1.34 -0.82 0.06 0.36 1.28 2.41 2.94 3.69 3.83 4.25
0.2 of the way from Γ to A: -3.94 -3.88 -3.55 -2.75 -2.37 -2.21 -1.19 -0.67 0.10 0.34 1.02 2.67 2.98 3.72 3.74 4.29
0.3 of the way from Γ to A: -3.92 -3.88 -3.49 -2.78 -2.41 -2.23 -1.03 -0.56 0.10 0.31 0.92 2.68 3.17 3.68 3.76 4.36
0.4 of the way from Γ to A: -3.89 -3.73 -3.41 -2.73 -2.39 -2.24 -0.88 -0.61 0.05 0.27 1.10 2.52 3.25 3.82 3.83 4.47
0.5 of the way from Γ to A: -3.87 -3.57 -3.33 -2.68 -2.26 -2.26 -0.82 -0.77 0.06 0.22 1.41 2.29 3.23 3.91 4.08 4.61
0.6 of the way from Γ to A: -3.84 -3.41 -3.25 -2.67 -2.28 -2.04 -1.07 -0.70 0.15 0.17 1.58 2.13 3.25 4.00 4.29 4.76
0.7 of the way from Γ to A: -3.81 -3.26 -3.17 -2.68 -2.30 -1.88 -1.24 -0.67 0.12 0.27 1.43 2.19 3.33 4.11 4.41 4.94
0.8 of the way from Γ to A: -3.79 -3.13 -3.12 -2.68 -2.31 -1.95 -1.15 -0.65 0.09 0.36 1.17 2.26 3.46 4.21 4.45 5.17
0.9 of the way from Γ to A: -3.78 -3.08 -3.04 -2.65 -2.32 -2.11 -0.98 -0.62 0.06 0.38 0.98 2.29 3.56 4.29 4.45 5.20
0.1 of the way from A to E: -3.83 -3.21 -2.96 -2.60 -2.37 -2.16 -0.89 -0.61 -0.01 0.45 0.95 2.36 3.56 4.00 4.29 4.88
0.2 of the way from A to E: -3.92 -3.47 -2.93 -2.60 -2.43 -2.10 -0.90 -0.63 -0.16 0.66 0.99 2.53 2.94 3.62 3.94 4.89
0.3 of the way from A to E: -4.01 -3.70 -2.91 -2.64 -2.44 -2.01 -0.96 -0.65 -0.34 0.82 1.02 2.02 2.59 3.05 4.15 4.94
0.4 of the way from A to E: -4.13 -3.83 -2.92 -2.68 -2.45 -1.90 -1.07 -0.69 -0.54 0.49 0.93 1.47 2.21 3.16 4.33 4.58
0.5 of the way from A to E: -4.23 -3.88 -2.98 -2.71 -2.44 -1.78 -1.18 -0.82 -0.72 -0.20 0.31 1.56 2.15 3.14 4.04 4.46
0.6 of the way from A to E: -4.29 -3.88 -3.13 -2.69 -2.43 -1.69 -1.37 -1.12 -0.95 -0.72 -0.27 1.72 2.28 2.80 3.65 4.46
0.7 of the way from A to E: -4.28 -3.87 -3.31 -2.67 -2.45 -1.85 -1.67 -1.31 -1.21 -1.00 -0.54 1.86 2.29 2.58 3.26 4.50
0.8 of the way from A to E: -4.21 -3.88 -3.42 -2.78 -2.50 -2.14 -1.98 -1.46 -1.30 -1.10 -0.63 1.88 2.08 2.71 2.98 4.45
0.9 of the way from A to E: -4.09 -3.90 -3.50 -2.88 -2.61 -2.43 -2.04 -1.58 -1.29 -1.16 -0.66 1.72 2.14 2.61 3.03 4.35
0.1 of the way from E to Z: -3.99 -3.87 -3.58 -2.86 -2.72 -2.48 -2.03 -1.63 -1.28 -1.23 -0.66 1.60 2.25 2.52 3.09 4.23
0.2 of the way from E to Z: -3.93 -3.83 -3.64 -2.86 -2.66 -2.40 -2.03 -1.62 -1.32 -1.30 -0.65 1.49 2.36 2.55 3.06 4.14
0.3 of the way from E to Z: -3.91 -3.71 -3.69 -2.84 -2.62 -2.26 -2.02 -1.60 -1.43 -1.39 -0.61 1.37 2.49 2.50 3.03 4.18
0.4 of the way from E to Z: -3.90 -3.72 -3.57 -2.80 -2.59 -2.11 -2.00 -1.60 -1.54 -1.46 -0.55 1.27 2.36 2.57 3.04 4.36
0.5 of the way from E to Z: -3.90 -3.73 -3.47 -2.72 -2.58 -1.99 -1.97 -1.77 -1.53 -1.48 -0.46 1.19 2.21 2.52 3.16 4.38
0.6 of the way from E to Z: -3.90 -3.71 -3.42 -2.63 -2.56 -1.96 -1.95 -1.92 -1.53 -1.41 -0.36 1.15 2.10 2.38 3.28 4.17
0.7 of the way from E to Z: -3.90 -3.69 -3.40 -2.54 -2.54 -2.10 -2.03 -1.89 -1.41 -1.36 -0.27 1.17 2.05 2.21 3.31 4.08
0.8 of the way from E to Z: -3.90 -3.66 -3.37 -2.53 -2.47 -2.21 -2.13 -1.88 -1.36 -1.24 -0.20 1.22 2.04 2.06 3.27 3.97
0.9 of the way from E to Z: -3.91 -3.63 -3.34 -2.54 -2.43 -2.27 -2.23 -1.87 -1.38 -1.09 -0.17 1.28 1.91 2.10 3.23 3.76
0.1 of the way from Z to C_2: -3.91 -3.63 -3.32 -2.54 -2.42 -2.25 -2.24 -1.89 -1.39 -1.06 -0.20 1.24 1.90 2.17 3.25 3.72
0.2 of the way from Z to C_2: -3.92 -3.65 -3.33 -2.53 -2.44 -2.20 -2.15 -1.92 -1.39 -1.16 -0.30 1.11 2.02 2.26 3.29 3.83
0.3 of the way from Z to C_2: -3.92 -3.67 -3.34 -2.53 -2.45 -2.15 -2.04 -1.93 -1.42 -1.31 -0.42 1.02 2.18 2.35 3.33 3.98
0.4 of the way from Z to C_2: -3.93 -3.68 -3.37 -2.53 -2.45 -2.12 -2.02 -1.83 -1.50 -1.49 -0.52 1.00 2.36 2.43 3.34 4.13
0.5 of the way from Z to C_2: -3.94 -3.67 -3.41 -2.54 -2.43 -2.14 -2.06 -1.72 -1.66 -1.57 -0.58 1.08 2.50 2.52 3.31 4.23
0.6 of the way from Z to C_2: -3.97 -3.65 -3.46 -2.57 -2.40 -2.19 -2.16 -1.80 -1.73 -1.50 -0.60 1.21 2.58 2.60 3.27 4.23
0.7 of the way from Z to C_2: -4.01 -3.59 -3.52 -2.64 -2.41 -2.28 -2.21 -1.91 -1.73 -1.41 -0.58 1.37 2.58 2.67 3.26 4.18
0.8 of the way from Z to C_2: -4.07 -3.56 -3.51 -2.76 -2.45 -2.37 -2.19 -1.99 -1.72 -1.33 -0.54 1.53 2.52 2.71 3.25 4.18
0.9 of the way from Z to C_2: -4.12 -3.58 -3.42 -2.90 -2.48 -2.40 -2.17 -2.04 -1.70 -1.28 -0.51 1.64 2.47 2.72 3.25 4.23
0.1 of the way from C_2 to Y_2: -4.11 -3.72 -3.23 -2.95 -2.48 -2.38 -2.16 -1.99 -1.61 -1.25 -0.54 1.77 2.39 2.77 3.19 4.38
0.2 of the way from C_2 to Y_2: -4.07 -3.90 -3.01 -2.95 -2.48 -2.20 -2.01 -1.85 -1.41 -1.18 -0.62 1.95 2.34 2.77 3.19 4.61
0.3 of the way from C_2 to Y_2: -4.11 -3.99 -2.94 -2.85 -2.48 -1.92 -1.80 -1.48 -1.21 -0.99 -0.67 1.95 2.51 2.66 3.44 4.62
0.4 of the way from C_2 to Y_2: -4.17 -4.03 -2.90 -2.78 -2.48 -1.85 -1.42 -1.05 -0.99 -0.66 -0.54 1.84 2.33 3.04 3.85 4.39
0.5 of the way from C_2 to Y_2: -4.14 -4.03 -2.97 -2.67 -2.38 -1.96 -1.09 -0.86 -0.78 -0.23 0.11 1.78 2.12 3.47 4.08 4.46
0.6 of the way from C_2 to Y_2: -4.09 -3.94 -3.02 -2.66 -2.19 -2.08 -0.96 -0.83 -0.54 0.30 0.80 1.83 2.13 3.44 4.36 4.73
0.7 of the way from C_2 to Y_2: -4.04 -3.74 -3.06 -2.65 -2.25 -1.99 -0.87 -0.83 -0.35 0.45 1.26 2.07 2.73 3.13 4.38 4.78
0.8 of the way from C_2 to Y_2: -3.99 -3.47 -3.09 -2.60 -2.36 -1.89 -0.87 -0.80 -0.17 0.36 1.22 2.65 3.07 3.54 4.21 4.62
0.9 of the way from C_2 to Y_2: -3.85 -3.21 -3.12 -2.60 -2.37 -1.85 -0.94 -0.76 -0.02 0.23 1.11 2.54 3.63 3.96 4.46 4.71
0.1 of the way from Y_2 to Γ: -3.78 -3.15 -3.08 -2.64 -2.32 -1.88 -0.99 -0.76 0.06 0.18 1.12 2.47 3.64 4.24 4.38 5.32
0.2 of the way from Y_2 to Γ: -3.79 -3.18 -3.12 -2.62 -2.31 -1.97 -1.05 -0.74 0.08 0.18 1.29 2.44 3.50 4.17 4.28 5.18
0.3 of the way from Y_2 to Γ: -3.81 -3.23 -3.18 -2.64 -2.30 -2.10 -1.08 -0.67 0.12 0.12 1.53 2.36 3.29 4.09 4.15 5.09
0.4 of the way from Y_2 to Γ: -3.84 -3.32 -3.25 -2.72 -2.28 -2.21 -1.03 -0.59 0.03 0.17 1.75 2.23 3.12 3.99 3.99 5.00
0.5 of the way from Y_2 to Γ: -3.87 -3.44 -3.33 -2.85 -2.29 -2.26 -0.94 -0.57 -0.02 0.22 1.65 2.28 3.06 3.81 3.90 4.86
0.6 of the way from Y_2 to Γ: -3.89 -3.57 -3.41 -2.95 -2.32 -2.24 -0.89 -0.61 0.01 0.27 1.35 2.45 3.12 3.60 3.82 4.69
0.7 of the way from Y_2 to Γ: -3.92 -3.69 -3.49 -2.95 -2.33 -2.23 -0.96 -0.68 0.08 0.31 1.16 2.52 3.22 3.46 3.76 4.53
0.8 of the way from Y_2 to Γ: -3.94 -3.79 -3.55 -2.84 -2.32 -2.21 -1.12 -0.77 0.08 0.34 1.18 2.47 3.09 3.60 3.71 4.40
0.9 of the way from Y_2 to Γ: -3.95 -3.86 -3.59 -2.69 -2.29 -2.21 -1.32 -0.86 0.06 0.36 1.35 2.33 2.98 3.69 3.79 4.29
The bands nearest the Fermi level, in eV from it, for the down spin:
Γ: -3.89 -3.78 -3.75 -3.29 -3.05 -3.02 -2.23 -0.56 1.29 1.67 2.58 2.78 2.83 3.25 3.64 3.67
Z: -4.71 -4.42 -4.31 -3.59 -3.27 -2.86 -1.93 -1.31 -0.43 0.58 1.65 1.76 1.89 2.45 2.82 3.00
D: -4.83 -4.45 -4.34 -3.79 -3.19 -3.14 -1.85 -0.66 -0.21 0.41 1.39 1.61 2.08 2.64 2.69 3.14
B: -3.98 -3.77 -3.76 -3.30 -3.02 -2.58 -2.04 -0.55 0.78 1.62 2.21 2.77 2.82 3.12 3.64 3.66
A: -4.06 -3.87 -3.61 -3.22 -2.76 -2.54 -1.85 0.40 0.76 2.19 2.42 2.57 3.14 3.52 3.83 3.95
E: -5.49 -4.89 -3.90 -3.77 -3.29 -2.87 -2.56 -2.12 -0.69 1.15 2.01 2.06 2.17 2.86 2.91 3.05
C_2: -5.28 -4.66 -3.85 -3.84 -3.17 -2.88 -2.59 -2.29 -1.02 0.96 2.11 2.30 2.39 2.76 3.02 3.03
Y_2: -4.28 -3.87 -3.45 -3.22 -2.76 -2.35 -1.96 0.11 0.79 2.32 2.57 2.62 3.15 3.56 3.82 3.98
0.1 of the way from Γ to Z: -3.88 -3.87 -3.73 -3.36 -3.08 -3.04 -2.20 -0.52 1.39 1.69 2.55 2.72 2.84 3.21 3.28 3.65
0.2 of the way from Γ to Z: -4.12 -3.89 -3.73 -3.58 -3.14 -3.02 -2.13 -0.44 1.65 1.71 2.25 2.50 2.75 2.93 3.21 3.63
0.3 of the way from Γ to Z: -4.45 -4.03 -3.81 -3.71 -3.13 -2.98 -2.03 -0.36 1.23 1.83 2.06 2.42 2.66 2.85 3.14 3.67
0.4 of the way from Γ to Z: -4.57 -4.35 -3.91 -3.70 -3.04 -2.92 -1.92 -0.48 0.57 1.84 2.22 2.40 2.60 2.69 3.10 3.35
0.5 of the way from Γ to Z: -4.62 -4.51 -4.03 -3.67 -2.96 -2.81 -1.89 -0.91 0.35 1.64 2.18 2.23 2.46 2.67 2.87 3.25
0.6 of the way from Γ to Z: -4.78 -4.44 -4.14 -3.64 -2.91 -2.67 -2.15 -1.10 0.18 1.32 1.99 2.18 2.21 2.55 2.71 3.53
0.7 of the way from Γ to Z: -4.83 -4.39 -4.25 -3.62 -2.90 -2.85 -2.23 -0.97 -0.26 1.27 1.68 1.96 2.21 2.27 2.83 3.43
0.8 of the way from Γ to Z: -4.80 -4.38 -4.31 -3.62 -3.14 -2.87 -2.07 -0.82 -0.73 1.13 1.49 1.88 2.00 2.29 2.93 3.21
0.9 of the way from Γ to Z: -4.74 -4.41 -4.31 -3.60 -3.25 -2.86 -1.95 -1.18 -0.54 0.76 1.60 1.81 1.88 2.38 2.90 3.04
0.1 of the way from Z to D: -4.71 -4.42 -4.31 -3.59 -3.27 -2.88 -1.93 -1.29 -0.43 0.58 1.64 1.75 1.90 2.46 2.81 3.00
0.2 of the way from Z to D: -4.71 -4.42 -4.31 -3.60 -3.26 -2.91 -1.92 -1.23 -0.42 0.57 1.61 1.74 1.90 2.48 2.79 3.01
0.3 of the way from Z to D: -4.72 -4.42 -4.32 -3.62 -3.25 -2.95 -1.91 -1.14 -0.40 0.55 1.57 1.72 1.91 2.51 2.76 3.03
0.4 of the way from Z to D: -4.73 -4.42 -4.32 -3.65 -3.24 -3.00 -1.90 -1.03 -0.38 0.53 1.53 1.70 1.92 2.55 2.74 3.05
0.5 of the way from Z to D: -4.75 -4.43 -4.33 -3.68 -3.23 -3.05 -1.89 -0.93 -0.35 0.50 1.49 1.68 1.94 2.60 2.71 3.07
0.6 of the way from Z to D: -4.77 -4.44 -4.33 -3.72 -3.21 -3.08 -1.88 -0.83 -0.32 0.47 1.46 1.66 1.97 2.63 2.69 3.09
0.7 of the way from Z to D: -4.79 -4.44 -4.33 -3.75 -3.21 -3.11 -1.87 -0.75 -0.28 0.45 1.43 1.64 2.00 2.66 2.67 3.11
0.8 of the way from Z to D: -4.80 -4.45 -4.34 -3.77 -3.20 -3.13 -1.86 -0.70 -0.24 0.42 1.40 1.62 2.04 2.65 2.68 3.13
0.9 of the way from Z to D: -4.82 -4.45 -4.34 -3.79 -3.19 -3.14 -1.86 -0.67 -0.22 0.41 1.39 1.61 2.06 2.64 2.69 3.14
0.1 of the way from D to B: -4.88 -4.44 -4.33 -3.78 -3.21 -3.10 -1.78 -0.69 -0.30 0.56 1.39 1.67 2.07 2.54 2.75 3.02
0.2 of the way from D to B: -4.90 -4.42 -4.30 -3.74 -3.17 -3.03 -1.64 -0.86 -0.24 0.84 1.39 1.77 2.09 2.46 2.81 2.99
0.3 of the way from D to B: -4.89 -4.40 -4.25 -3.68 -3.14 -2.79 -1.58 -1.11 0.09 1.09 1.41 1.78 2.13 2.59 2.74 3.17
0.4 of the way from D to B: -4.81 -4.39 -4.18 -3.67 -3.16 -2.37 -1.62 -1.23 0.45 1.19 1.58 1.85 2.19 2.60 2.88 3.40
0.5 of the way from D to B: -4.63 -4.41 -4.08 -3.69 -3.20 -2.18 -1.71 -0.93 0.55 1.21 1.95 2.08 2.26 2.59 2.98 3.51
0.6 of the way from D to B: -4.46 -4.34 -3.99 -3.73 -3.24 -2.25 -1.80 -0.45 0.66 1.19 2.09 2.20 2.55 2.90 3.05 3.47
0.7 of the way from D to B: -4.40 -4.03 -3.90 -3.75 -3.24 -2.38 -1.89 -0.31 0.88 1.49 2.02 2.22 2.63 3.01 3.38 3.73
0.8 of the way from D to B: -4.09 -3.96 -3.75 -3.62 -3.19 -2.48 -1.96 -0.40 0.85 1.82 2.24 2.38 2.70 2.96 3.27 3.65
0.9 of the way from D to B: -3.97 -3.85 -3.76 -3.38 -3.08 -2.55 -2.02 -0.50 0.80 1.68 2.22 2.74 2.87 3.15 3.26 3.64
0.1 of the way from B to Γ: -3.98 -3.77 -3.76 -3.30 -3.02 -2.59 -2.05 -0.55 0.81 1.62 2.20 2.75 2.82 3.16 3.64 3.66
0.2 of the way from B to Γ: -3.98 -3.77 -3.75 -3.29 -3.02 -2.61 -2.08 -0.56 0.88 1.62 2.19 2.70 2.82 3.24 3.62 3.66
0.3 of the way from B to Γ: -3.97 -3.77 -3.75 -3.29 -3.02 -2.65 -2.11 -0.58 0.99 1.62 2.18 2.66 2.82 3.33 3.60 3.66
0.4 of the way from B to Γ: -3.97 -3.77 -3.74 -3.29 -3.02 -2.71 -2.15 -0.58 1.11 1.63 2.16 2.65 2.82 3.41 3.57 3.65
0.5 of the way from B to Γ: -3.96 -3.77 -3.73 -3.29 -3.02 -2.78 -2.18 -0.59 1.21 1.65 2.16 2.67 2.83 3.46 3.56 3.65
0.6 of the way from B to Γ: -3.95 -3.77 -3.73 -3.29 -3.02 -2.86 -2.20 -0.58 1.27 1.67 2.21 2.69 2.83 3.43 3.60 3.65
0.7 of the way from B to Γ: -3.93 -3.77 -3.73 -3.29 -3.02 -2.94 -2.21 -0.58 1.29 1.68 2.30 2.73 2.83 3.38 3.64 3.65
0.8 of the way from B to Γ: -3.91 -3.78 -3.73 -3.29 -3.02 -3.00 -2.22 -0.57 1.29 1.68 2.42 2.76 2.83 3.32 3.64 3.66
0.9 of the way from B to Γ: -3.89 -3.78 -3.74 -3.29 -3.04 -3.02 -2.23 -0.56 1.29 1.67 2.53 2.78 2.83 3.27 3.64 3.67
0.1 of the way from Γ to A: -4.02 -3.78 -3.60 -3.29 -3.12 -3.02 -2.19 -0.48 1.14 1.79 2.54 2.81 2.82 3.25 3.65 3.69
0.2 of the way from Γ to A: -4.17 -3.79 -3.46 -3.29 -3.21 -2.99 -2.11 -0.29 0.92 1.97 2.51 2.81 2.83 3.24 3.69 3.78
0.3 of the way from Γ to A: -4.26 -3.80 -3.49 -3.28 -3.13 -2.96 -2.02 -0.12 0.82 2.09 2.51 2.75 2.78 3.22 3.74 3.94
0.4 of the way from Γ to A: -4.27 -3.81 -3.55 -3.27 -2.98 -2.92 -1.94 -0.11 0.97 2.14 2.54 2.65 2.74 3.23 3.80 4.00
0.5 of the way from Γ to A: -4.23 -3.82 -3.57 -3.26 -2.88 -2.85 -1.87 -0.18 1.25 2.08 2.51 2.67 2.70 3.27 3.87 3.98
0.6 of the way from Γ to A: -4.18 -3.84 -3.56 -3.25 -2.84 -2.75 -1.83 -0.18 1.41 2.00 2.56 2.66 2.72 3.35 3.88 3.95
0.7 of the way from Γ to A: -4.13 -3.85 -3.56 -3.24 -2.81 -2.66 -1.83 -0.09 1.31 2.03 2.61 2.63 2.81 3.44 3.87 3.96
0.8 of the way from Γ to A: -4.09 -3.86 -3.57 -3.23 -2.78 -2.60 -1.84 0.09 1.10 2.10 2.55 2.60 2.97 3.49 3.85 3.97
0.9 of the way from Γ to A: -4.07 -3.86 -3.60 -3.22 -2.76 -2.56 -1.85 0.28 0.89 2.16 2.47 2.58 3.10 3.51 3.84 3.96
0.1 of the way from A to E: -4.13 -3.93 -3.56 -3.33 -2.81 -2.53 -1.83 0.48 0.80 2.22 2.43 2.56 3.11 3.45 3.76 3.92
0.2 of the way from A to E: -4.30 -4.02 -3.62 -3.48 -2.94 -2.50 -1.75 0.68 0.88 2.21 2.40 2.57 2.95 3.03 3.48 3.71
0.3 of the way from A to E: -4.44 -4.20 -3.89 -3.43 -3.06 -2.47 -1.65 0.78 0.99 1.89 2.08 2.52 2.65 2.85 3.19 3.53
0.4 of the way from A to E: -4.62 -4.40 -4.03 -3.41 -3.15 -2.45 -1.52 0.42 0.86 1.41 1.87 2.35 2.62 2.74 3.08 3.50
0.5 of the way from A to E: -4.88 -4.41 -4.17 -3.42 -3.20 -2.46 -1.38 -0.29 0.13 1.54 1.85 2.16 2.48 2.73 3.09 3.37
0.6 of the way from A to E: -5.00 -4.40 -4.33 -3.42 -3.23 -2.53 -1.23 -1.02 -0.61 1.70 1.82 1.98 2.48 2.75 3.04 3.12
0.7 of the way from A to E: -5.06 -4.53 -4.36 -3.42 -3.28 -2.66 -1.63 -1.33 -0.99 1.65 1.76 1.96 2.61 2.71 2.90 2.99
0.8 of the way from A to E: -5.21 -4.67 -4.28 -3.46 -3.31 -2.79 -2.11 -1.76 -0.86 1.41 1.77 2.07 2.48 2.77 2.87 2.99
0.9 of the way from A to E: -5.42 -4.81 -4.10 -3.60 -3.31 -2.85 -2.45 -2.02 -0.74 1.22 1.87 2.15 2.25 2.85 2.88 3.04
0.1 of the way from E to Z: -5.49 -4.88 -3.87 -3.77 -3.28 -2.93 -2.49 -2.12 -0.70 1.10 2.00 2.04 2.23 2.86 2.89 3.02
0.2 of the way from E to Z: -5.50 -4.88 -3.78 -3.77 -3.24 -3.02 -2.35 -2.15 -0.71 0.99 1.99 1.99 2.37 2.83 2.86 3.00
0.3 of the way from E to Z: -5.40 -4.86 -3.78 -3.67 -3.17 -3.11 -2.19 -2.18 -0.70 0.85 1.91 1.96 2.50 2.81 2.87 3.00
0.4 of the way from E to Z: -5.22 -4.83 -3.82 -3.59 -3.18 -3.06 -2.18 -2.05 -0.66 0.73 1.80 1.92 2.45 2.87 2.97 3.02
0.5 of the way from E to Z: -5.02 -4.78 -3.89 -3.54 -3.22 -2.98 -2.12 -1.94 -0.60 0.64 1.70 1.87 2.30 2.87 3.02 3.06
0.6 of the way from E to Z: -4.83 -4.73 -3.99 -3.52 -3.24 -2.94 -1.96 -1.88 -0.53 0.60 1.62 1.81 2.15 2.86 2.94 2.99
0.7 of the way from E to Z: -4.68 -4.66 -4.11 -3.53 -3.25 -2.93 -1.87 -1.74 -0.46 0.60 1.60 1.75 2.02 2.77 2.84 2.96
0.8 of the way from E to Z: -4.66 -4.53 -4.22 -3.55 -3.26 -2.90 -1.89 -1.53 -0.43 0.59 1.65 1.71 1.93 2.61 2.82 2.95
0.9 of the way from E to Z: -4.68 -4.44 -4.29 -3.58 -3.27 -2.88 -1.92 -1.37 -0.43 0.59 1.67 1.72 1.90 2.49 2.82 2.97
0.1 of the way from Z to C_2: -4.68 -4.44 -4.28 -3.58 -3.27 -2.87 -1.92 -1.36 -0.44 0.58 1.63 1.73 1.90 2.52 2.79 2.98
0.2 of the way from Z to C_2: -4.65 -4.51 -4.21 -3.57 -3.26 -2.89 -1.89 -1.48 -0.50 0.55 1.65 1.68 1.91 2.68 2.75 2.97
0.3 of the way from Z to C_2: -4.64 -4.63 -4.11 -3.55 -3.25 -2.92 -1.87 -1.64 -0.62 0.52 1.67 1.76 1.95 2.74 2.82 2.99
0.4 of the way from Z to C_2: -4.77 -4.64 -4.00 -3.55 -3.25 -2.95 -1.88 -1.80 -0.78 0.49 1.73 1.89 2.06 2.75 2.90 3.01
0.5 of the way from Z to C_2: -4.92 -4.65 -3.91 -3.56 -3.24 -2.99 -1.95 -1.94 -0.92 0.51 1.85 1.97 2.25 2.76 2.90 3.03
0.6 of the way from Z to C_2: -5.06 -4.66 -3.85 -3.59 -3.21 -3.05 -2.07 -2.06 -1.01 0.59 2.01 2.02 2.46 2.77 2.85 3.03
0.7 of the way from Z to C_2: -5.17 -4.66 -3.82 -3.65 -3.14 -3.11 -2.20 -2.16 -1.05 0.70 2.06 2.15 2.58 2.77 2.80 3.01
0.8 of the way from Z to C_2: -5.24 -4.66 -3.83 -3.74 -3.15 -3.04 -2.37 -2.23 -1.05 0.82 2.09 2.26 2.51 2.77 2.89 3.01
0.9 of the way from Z to C_2: -5.27 -4.66 -3.84 -3.81 -3.17 -2.94 -2.51 -2.27 -1.03 0.92 2.10 2.30 2.42 2.76 2.99 3.02
0.1 of the way from C_2 to Y_2: -5.29 -4.62 -3.94 -3.69 -3.26 -2.74 -2.61 -2.15 -1.04 1.02 1.96 2.33 2.52 2.77 3.03 3.06
0.2 of the way from C_2 to Y_2: -5.31 -4.55 -3.98 -3.58 -3.34 -2.57 -2.38 -1.86 -1.06 1.20 1.81 2.27 2.66 2.83 3.00 3.15
0.3 of the way from C_2 to Y_2: -5.29 -4.46 -4.08 -3.56 -3.33 -2.40 -1.95 -1.49 -1.01 1.43 1.73 2.18 2.67 2.73 2.96 3.32
0.4 of the way from C_2 to Y_2: -5.19 -4.45 -4.12 -3.56 -3.28 -2.27 -1.65 -1.00 -0.62 1.59 1.77 2.13 2.50 2.69 3.03 3.47
0.5 of the way from C_2 to Y_2: -4.98 -4.58 -4.04 -3.54 -3.21 -2.23 -1.64 -0.30 0.01 1.62 1.84 2.18 2.43 2.68 3.10 3.63
0.6 of the way from C_2 to Y_2: -4.79 -4.57 -3.95 -3.51 -3.13 -2.24 -1.71 0.25 0.74 1.67 1.88 2.31 2.50 2.75 3.10 3.77
0.7 of the way from C_2 to Y_2: -4.80 -4.20 -3.87 -3.48 -3.03 -2.27 -1.78 0.39 1.18 1.91 2.29 2.44 2.58 2.99 3.09 3.78
0.8 of the way from C_2 to Y_2: -4.55 -3.97 -3.64 -3.45 -2.92 -2.31 -1.86 0.30 1.03 2.38 2.41 2.72 2.89 3.00 3.60 3.71
0.9 of the way from C_2 to Y_2: -4.34 -3.90 -3.45 -3.34 -2.81 -2.34 -1.93 0.17 0.86 2.35 2.52 2.67 3.08 3.54 3.73 3.87
0.1 of the way from Y_2 to Γ: -4.27 -3.87 -3.47 -3.22 -2.76 -2.36 -1.96 0.03 0.90 2.31 2.58 2.63 3.13 3.56 3.83 3.95
0.2 of the way from Y_2 to Γ: -4.25 -3.86 -3.52 -3.23 -2.78 -2.39 -1.97 -0.12 1.14 2.27 2.60 2.65 3.08 3.56 3.81 3.84
0.3 of the way from Y_2 to Γ: -4.25 -3.85 -3.57 -3.24 -2.81 -2.44 -2.01 -0.22 1.40 2.19 2.63 2.65 2.99 3.42 3.69 3.85
0.4 of the way from Y_2 to Γ: -4.27 -3.84 -3.61 -3.25 -2.84 -2.53 -2.08 -0.23 1.62 2.06 2.63 2.66 2.86 3.16 3.73 3.85
0.5 of the way from Y_2 to Γ: -4.32 -3.83 -3.60 -3.26 -2.88 -2.66 -2.16 -0.16 1.58 2.01 2.62 2.67 2.71 3.06 3.80 3.82
0.6 of the way from Y_2 to Γ: -4.37 -3.81 -3.53 -3.27 -2.92 -2.84 -2.22 -0.07 1.27 2.09 2.54 2.64 2.74 3.04 3.78 3.86
0.7 of the way from Y_2 to Γ: -4.36 -3.80 -3.42 -3.28 -3.06 -2.96 -2.25 -0.08 1.04 2.06 2.54 2.66 2.78 3.08 3.72 3.87
0.8 of the way from Y_2 to Γ: -4.24 -3.79 -3.37 -3.29 -3.19 -2.99 -2.25 -0.25 1.05 1.92 2.59 2.67 2.81 3.17 3.68 3.80
0.9 of the way from Y_2 to Γ: -4.05 -3.78 -3.57 -3.29 -3.10 -3.02 -2.24 -0.47 1.19 1.76 2.58 2.75 2.82 3.23 3.65 3.71
The density of states per eV and atom, smeared by 0.1 eV, against the energy in eV from the Fermi level. An orbital's share counts only what lies in the atoms' spheres. Energies with no states are left out. Columns: total, N p, Mn d, Sn s, Sn p, Sn d, up, down.
-8.0: 0.30 0.06 0.00 0.07 0.01 0.00 0.14 0.16
-7.8: 0.24 0.05 0.00 0.05 0.01 0.00 0.14 0.11
-7.6: 0.33 0.07 0.01 0.07 0.02 0.00 0.18 0.15
-7.4: 0.27 0.06 0.00 0.05 0.02 0.00 0.10 0.17
-7.2: 0.20 0.05 0.00 0.02 0.01 0.00 0.11 0.08
-7.0: 0.30 0.08 0.01 0.04 0.02 0.00 0.17 0.14
-6.8: 0.37 0.09 0.01 0.06 0.02 0.01 0.20 0.17
-6.6: 0.29 0.07 0.01 0.04 0.02 0.00 0.12 0.17
-6.4: 0.25 0.05 0.01 0.05 0.02 0.00 0.12 0.13
-6.2: 0.27 0.05 0.01 0.06 0.02 0.00 0.17 0.11
-6.0: 0.35 0.08 0.01 0.06 0.03 0.01 0.21 0.14
-5.8: 0.35 0.09 0.01 0.05 0.03 0.01 0.19 0.16
-5.6: 0.34 0.10 0.02 0.03 0.03 0.01 0.19 0.14
-5.4: 0.36 0.11 0.04 0.02 0.04 0.01 0.23 0.13
-5.2: 0.47 0.15 0.06 0.02 0.05 0.01 0.30 0.17
-5.0: 0.56 0.19 0.08 0.01 0.06 0.01 0.34 0.21
-4.8: 0.69 0.23 0.11 0.01 0.07 0.02 0.44 0.24
-4.6: 0.59 0.21 0.09 0.01 0.06 0.01 0.35 0.24
-4.4: 0.44 0.17 0.05 0.01 0.05 0.01 0.15 0.29
-4.2: 0.59 0.21 0.08 0.01 0.07 0.02 0.29 0.30
-4.0: 0.63 0.23 0.08 0.01 0.07 0.02 0.33 0.30
-3.8: 0.50 0.17 0.07 0.01 0.06 0.01 0.31 0.19
-3.6: 0.56 0.20 0.06 0.01 0.07 0.02 0.21 0.35
-3.4: 0.52 0.18 0.06 0.01 0.07 0.01 0.18 0.34
-3.2: 0.51 0.17 0.06 0.01 0.07 0.01 0.16 0.35
-3.0: 0.46 0.12 0.09 0.01 0.07 0.01 0.23 0.23
-2.8: 0.45 0.07 0.16 0.02 0.06 0.01 0.31 0.15
-2.6: 0.56 0.07 0.24 0.02 0.07 0.01 0.42 0.14
-2.4: 0.53 0.08 0.19 0.02 0.08 0.01 0.35 0.18
-2.2: 0.44 0.06 0.14 0.02 0.08 0.01 0.31 0.13
-2.0: 0.42 0.06 0.10 0.02 0.08 0.01 0.27 0.15
-1.8: 0.37 0.06 0.07 0.02 0.08 0.01 0.19 0.18
-1.6: 0.31 0.05 0.07 0.01 0.06 0.01 0.20 0.12
-1.4: 0.28 0.04 0.08 0.01 0.05 0.01 0.22 0.07
-1.2: 0.38 0.06 0.10 0.01 0.07 0.01 0.29 0.09
-1.0: 0.41 0.06 0.10 0.02 0.07 0.01 0.30 0.11
-0.8: 0.38 0.07 0.10 0.01 0.06 0.01 0.32 0.06
-0.6: 0.35 0.06 0.08 0.02 0.06 0.01 0.28 0.07
-0.4: 0.21 0.03 0.03 0.01 0.04 0.01 0.13 0.08
-0.2: 0.21 0.03 0.03 0.01 0.04 0.01 0.13 0.08
0.0: 0.23 0.03 0.03 0.02 0.05 0.01 0.13 0.10
0.2: 0.22 0.03 0.02 0.02 0.04 0.01 0.13 0.09
0.4: 0.18 0.03 0.02 0.02 0.04 0.01 0.13 0.05
0.6: 0.11 0.01 0.01 0.01 0.03 0.01 0.06 0.05
0.8: 0.17 0.01 0.01 0.01 0.05 0.01 0.05 0.12
1.0: 0.25 0.03 0.01 0.02 0.06 0.01 0.11 0.14
1.2: 0.24 0.03 0.02 0.02 0.05 0.01 0.10 0.14
1.4: 0.27 0.03 0.02 0.02 0.06 0.01 0.13 0.15
1.6: 0.36 0.03 0.04 0.02 0.08 0.02 0.16 0.19
1.8: 0.38 0.03 0.06 0.02 0.07 0.02 0.13 0.24
2.0: 0.43 0.03 0.09 0.02 0.08 0.02 0.13 0.29
2.2: 0.54 0.04 0.13 0.02 0.10 0.02 0.18 0.36
2.4: 0.55 0.04 0.16 0.02 0.10 0.02 0.18 0.37
2.6: 0.68 0.05 0.23 0.02 0.11 0.03 0.23 0.45
2.8: 0.66 0.04 0.24 0.02 0.10 0.03 0.19 0.47
3.0: 0.59 0.04 0.20 0.02 0.09 0.02 0.18 0.41
3.2: 0.50 0.04 0.15 0.02 0.08 0.02 0.17 0.33
3.4: 0.45 0.04 0.14 0.02 0.07 0.02 0.12 0.33
3.6: 0.45 0.04 0.12 0.01 0.09 0.02 0.16 0.30
3.8: 0.52 0.04 0.14 0.02 0.11 0.02 0.20 0.33
4.0: 0.42 0.04 0.11 0.01 0.09 0.02 0.15 0.27
4.2: 0.42 0.04 0.06 0.01 0.11 0.02 0.20 0.22
4.4: 0.38 0.04 0.04 0.01 0.10 0.02 0.18 0.20
4.6: 0.40 0.04 0.03 0.01 0.11 0.02 0.20 0.20
4.8: 0.38 0.04 0.03 0.01 0.10 0.02 0.15 0.22
5.0: 0.36 0.04 0.02 0.01 0.09 0.02 0.16 0.20
5.2: 0.35 0.04 0.02 0.01 0.10 0.02 0.21 0.14
5.4: 0.37 0.05 0.02 0.01 0.10 0.02 0.19 0.18
5.6: 0.38 0.05 0.02 0.01 0.09 0.03 0.16 0.22
5.8: 0.47 0.06 0.02 0.02 0.12 0.04 0.24 0.23
6.0: 0.44 0.06 0.02 0.02 0.11 0.03 0.21 0.23
6.2: 0.51 0.07 0.02 0.02 0.13 0.04 0.28 0.22
6.4: 0.50 0.07 0.02 0.02 0.13 0.04 0.24 0.26
6.6: 0.47 0.06 0.02 0.02 0.12 0.04 0.22 0.24
6.8: 0.46 0.06 0.02 0.01 0.12 0.04 0.23 0.23
7.0: 0.43 0.05 0.01 0.01 0.12 0.03 0.20 0.23
7.2: 0.43 0.05 0.01 0.01 0.12 0.04 0.20 0.23
7.4: 0.43 0.04 0.01 0.01 0.11 0.04 0.26 0.17
7.6: 0.51 0.05 0.01 0.01 0.14 0.04 0.28 0.23
7.8: 0.53 0.05 0.01 0.01 0.14 0.04 0.28 0.25
8.0: 0.50 0.05 0.01 0.01 0.12 0.04 0.23 0.27
8.2: 0.45 0.04 0.01 0.01 0.10 0.04 0.26 0.20
8.4: 0.50 0.05 0.01 0.01 0.12 0.04 0.32 0.19
8.6: 0.52 0.05 0.01 0.01 0.11 0.04 0.30 0.22
8.8: 0.55 0.06 0.01 0.01 0.09 0.05 0.29 0.26
9.0: 0.56 0.06 0.02 0.01 0.08 0.05 0.27 0.29
9.2: 0.58 0.06 0.02 0.01 0.09 0.06 0.28 0.30
9.4: 0.51 0.05 0.01 0.01 0.08 0.05 0.24 0.27
9.6: 0.52 0.05 0.01 0.01 0.08 0.05 0.28 0.23
9.8: 0.52 0.05 0.01 0.01 0.08 0.05 0.23 0.29
10.0: 0.39 0.04 0.01 0.00 0.06 0.04 0.17 0.23
10.2: 0.41 0.03 0.01 0.00 0.06 0.04 0.21 0.20
10.4: 0.44 0.03 0.01 0.00 0.06 0.05 0.19 0.25

F1-3, an ordering of polymorph F1, has 36 atoms in the cell that was calculated.
Its relaxation, from the learned potential's structure, with the volume in Å³/atom, the pressure in GPa, the largest force in eV/Å and the energy in meV/atom above the last step's:
17.047 +0.80 0.525 +3.19
17.390 -0.35 0.509 +3.38
17.264 -0.21 0.137 +0.43
17.197 +0.06 0.188 +0.41
17.218 +0.04 0.030 0.00
Relaxed:
P1; a 8.370, b 8.370, c 10.225, α 66.2, β 82.3, γ 71.0
Mn 0.233 0.243 0.059
Mn 0.845 0.289 0.228
Mn 0.730 0.738 0.058
Mn 0.478 0.487 0.060
Sn 0.622 0.205 0.846
Sn 0.729 0.569 0.416
Sn 0.804 0.160 0.589
Sn 0.979 0.997 0.059
Sn 0.381 0.943 0.857
Sn 0.618 0.009 0.251
Sn 0.474 0.313 0.421
Sn 0.525 0.902 0.593
Sn 0.125 0.694 0.852
Sn 0.375 0.753 0.249
Sn 0.206 0.066 0.412
Sn 0.310 0.641 0.598
Sn 0.873 0.451 0.852
Sn 0.118 0.501 0.247
Sn 0.973 0.834 0.425
Sn 0.050 0.416 0.593
H 0.560 0.544 0.796
H 0.311 0.286 0.795
H 0.061 0.045 0.793
H 0.810 0.792 0.791
N 0.860 0.527 0.230
N 0.618 0.439 0.887
N 0.980 0.247 0.050
N 0.606 0.274 0.233
N 0.371 0.185 0.887
N 0.731 0.999 0.045
N 0.359 0.023 0.230
N 0.117 0.941 0.885
N 0.481 0.741 0.050
N 0.107 0.779 0.232
N 0.867 0.690 0.884
N 0.228 0.498 0.047
Mn has 3 or 4 N at 2.04–2.14 Å; Sn has 0 to 4 N at 2.06–2.28 Å; H–N contacts of 1.03 Å.
By those neighbours, the Mn polyhedra share corners with one another and form chains; the Sn polyhedra share corners with one another and form isolated groups and sheets. All the bonds between cations and anions together form isolated groups and sheets.

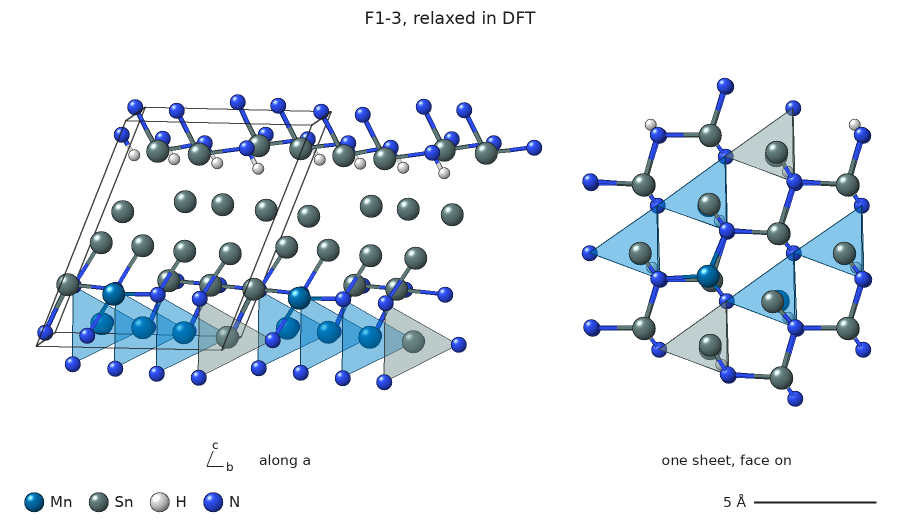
F1-3, relaxed in DFT, seen along a (left) and as one sheet, face on (right), with its conventional cell outlined. Polyhedra are drawn round Mn and Sn where four to nine neighbours enclose it.

Volume 17.22 Å³/atom. Energy +7.3 meV/atom above DFT's lowest, where the learned potential had +5.6 above its own lowest of these.
On the final k-mesh, 4×5×4, the largest force is 0.054 eV/Å.
It is a metal, with 0.175 states per eV and atom at the Fermi level (0.102 up and 0.072 down), whose weight in the atoms' spheres is 33% Sn p, 22% N p, 21% Mn d, 13% Sn s and 5% Sn d.
The net moment's size is 18.94 μB for the 36 atoms, with Mn 4.09 to 4.12 in the atoms' spheres.
The relaxation and the bands in r²SCAN+rVV10 took 27280 s on 16 CPU cores (AMD EPYC).
The density of states per eV and atom, smeared by 0.1 eV, against the energy in eV from the Fermi level. An orbital's share counts only what lies in the atoms' spheres. Energies with no states are left out. Columns: total, N p, Mn d, Sn s, Sn p, up, down.
-8.0: 0.31 0.06 0.00 0.07 0.02 0.16 0.15
-7.8: 0.29 0.06 0.00 0.06 0.02 0.14 0.15
-7.6: 0.27 0.06 0.00 0.05 0.02 0.14 0.13
-7.4: 0.23 0.05 0.00 0.04 0.02 0.11 0.12
-7.2: 0.26 0.06 0.00 0.04 0.02 0.14 0.12
-7.0: 0.30 0.07 0.01 0.05 0.02 0.16 0.14
-6.8: 0.31 0.07 0.01 0.05 0.02 0.16 0.15
-6.6: 0.28 0.06 0.01 0.05 0.02 0.13 0.15
-6.4: 0.26 0.05 0.01 0.05 0.02 0.13 0.13
-6.2: 0.27 0.06 0.01 0.05 0.02 0.15 0.12
-6.0: 0.31 0.07 0.01 0.05 0.03 0.19 0.12
-5.8: 0.33 0.09 0.02 0.04 0.03 0.18 0.15
-5.6: 0.34 0.10 0.02 0.02 0.04 0.20 0.14
-5.4: 0.42 0.14 0.04 0.02 0.05 0.25 0.17
-5.2: 0.49 0.16 0.05 0.02 0.06 0.31 0.17
-5.0: 0.55 0.18 0.08 0.02 0.06 0.36 0.19
-4.8: 0.62 0.21 0.09 0.01 0.07 0.36 0.26
-4.6: 0.62 0.22 0.09 0.01 0.07 0.34 0.28
-4.4: 0.52 0.19 0.07 0.01 0.06 0.26 0.26
-4.2: 0.57 0.21 0.08 0.01 0.06 0.30 0.27
-4.0: 0.60 0.22 0.08 0.01 0.07 0.32 0.28
-3.8: 0.52 0.18 0.07 0.01 0.06 0.27 0.24
-3.6: 0.48 0.16 0.06 0.01 0.06 0.20 0.28
-3.4: 0.56 0.18 0.08 0.01 0.07 0.22 0.34
-3.2: 0.52 0.16 0.09 0.01 0.07 0.21 0.31
-3.0: 0.53 0.12 0.16 0.01 0.06 0.29 0.24
-2.8: 0.49 0.07 0.19 0.02 0.06 0.34 0.14
-2.6: 0.52 0.07 0.21 0.02 0.07 0.36 0.16
-2.4: 0.50 0.08 0.17 0.02 0.08 0.32 0.18
-2.2: 0.36 0.05 0.10 0.02 0.07 0.23 0.13
-2.0: 0.37 0.06 0.08 0.02 0.07 0.21 0.15
-1.8: 0.42 0.06 0.09 0.02 0.08 0.24 0.18
-1.6: 0.37 0.06 0.09 0.02 0.07 0.25 0.12
-1.4: 0.29 0.04 0.08 0.01 0.05 0.23 0.06
-1.2: 0.34 0.05 0.09 0.01 0.06 0.26 0.08
-1.0: 0.35 0.05 0.09 0.01 0.06 0.26 0.10
-0.8: 0.34 0.06 0.08 0.01 0.06 0.26 0.08
-0.6: 0.34 0.06 0.08 0.02 0.06 0.26 0.08
-0.4: 0.26 0.04 0.05 0.02 0.05 0.19 0.08
-0.2: 0.22 0.03 0.04 0.01 0.04 0.15 0.07
0.0: 0.18 0.03 0.02 0.01 0.04 0.10 0.08
0.2: 0.13 0.02 0.01 0.01 0.03 0.09 0.04
0.4: 0.15 0.02 0.01 0.01 0.03 0.08 0.07
0.6: 0.17 0.02 0.01 0.01 0.04 0.07 0.11
0.8: 0.20 0.02 0.01 0.02 0.05 0.09 0.11
1.0: 0.24 0.02 0.02 0.02 0.05 0.09 0.14
1.2: 0.28 0.03 0.02 0.02 0.06 0.12 0.16
1.4: 0.35 0.03 0.04 0.02 0.08 0.15 0.20
1.6: 0.39 0.03 0.05 0.02 0.08 0.16 0.22
1.8: 0.39 0.03 0.06 0.02 0.08 0.15 0.24
2.0: 0.45 0.04 0.08 0.02 0.08 0.16 0.28
2.2: 0.50 0.04 0.11 0.03 0.09 0.19 0.31
2.4: 0.57 0.04 0.16 0.03 0.09 0.20 0.37
2.6: 0.64 0.04 0.22 0.03 0.09 0.20 0.44
2.8: 0.57 0.04 0.21 0.02 0.09 0.16 0.41
3.0: 0.56 0.04 0.17 0.02 0.09 0.19 0.37
3.2: 0.53 0.04 0.15 0.02 0.09 0.18 0.35
3.4: 0.50 0.04 0.15 0.02 0.09 0.16 0.34
3.6: 0.52 0.05 0.15 0.02 0.09 0.18 0.34
3.8: 0.53 0.05 0.14 0.02 0.11 0.18 0.34
4.0: 0.46 0.04 0.11 0.02 0.10 0.17 0.29
4.2: 0.42 0.04 0.07 0.01 0.10 0.19 0.23
4.4: 0.37 0.04 0.05 0.01 0.09 0.16 0.21
4.6: 0.36 0.04 0.04 0.01 0.09 0.16 0.20
4.8: 0.37 0.04 0.03 0.01 0.09 0.18 0.18
5.0: 0.38 0.04 0.02 0.01 0.10 0.19 0.19
5.2: 0.38 0.04 0.02 0.01 0.10 0.18 0.20
5.4: 0.37 0.04 0.02 0.01 0.10 0.16 0.21

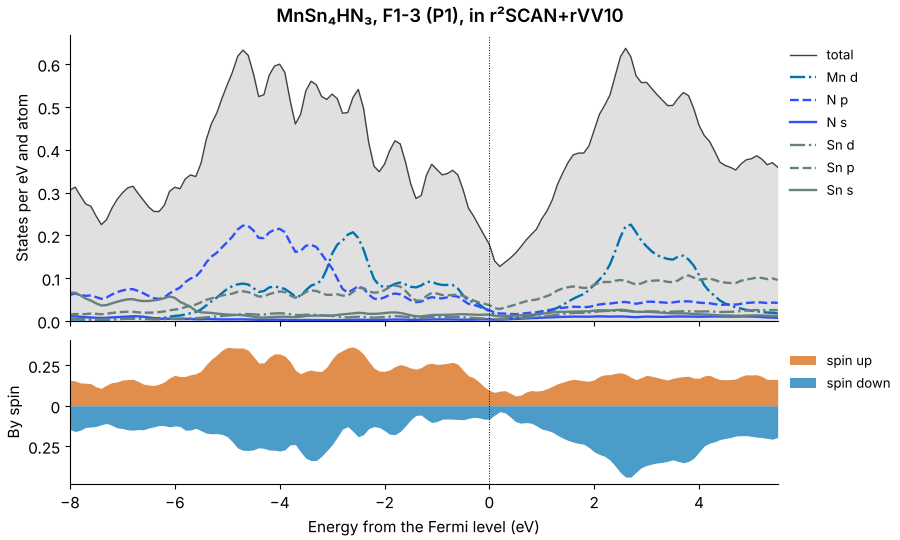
Density of states of F1-3, smeared by 0.1 eV. It is a metal. No bands along a path were calculated for this cell of 36 atoms.

F1-6, an ordering of polymorph F1, has 18 atoms in the cell that was calculated.
Its relaxation, from the learned potential's structure, with the volume in Å³/atom, the pressure in GPa, the largest force in eV/Å and the energy in meV/atom above the last step's:
17.032 +0.91 0.329 +6.45
17.374 -0.06 0.461 +7.25
17.273 -0.16 0.093 +2.86
17.134 +0.40 0.224 +3.15
17.290 +0.08 0.040 +2.35
17.300 -0.07 0.028 +2.38
17.283 -0.07 0.022 +2.33
17.276 -0.02 0.007 +2.31
17.276 -0.14 0.345 +3.50
16.932 +0.96 0.346 +4.22
17.237 -0.05 0.105 +0.41
17.169 +0.14 0.099 +0.48
17.202 +0.08 0.034 +0.03
17.232 -0.11 0.025 +0.02
17.212 0.00 0.006 0.00
Relaxed:
P1; a 4.832, b 6.835, c 10.263, α 70.6, β 76.5, γ 90.0
Mn 0.068 0.533 0.940
Mn 0.652 0.372 0.765
Sn 0.424 0.669 0.159
Sn 0.257 0.685 0.589
Sn 0.918 0.553 0.406
Sn 0.076 0.031 0.939
Sn 0.424 0.181 0.147
Sn 0.640 0.872 0.747
Sn 0.277 0.232 0.577
Sn 0.973 0.043 0.410
H 0.790 0.904 0.205
H 0.777 0.394 0.204
N 0.890 0.615 0.770
N 0.713 0.945 0.114
N 0.313 0.274 0.950
N 0.902 0.117 0.767
N 0.704 0.444 0.113
N 0.320 0.776 0.956
Mn has 3 or 4 N at 2.03–2.13 Å; Sn has 0 to 4 N at 2.05–2.24 Å; H–N contacts of 1.03 Å.
By those neighbours, the Mn polyhedra share corners with one another and form chains; the Sn polyhedra share corners with one another and form isolated groups and sheets. All the bonds between cations and anions together form isolated groups and sheets.

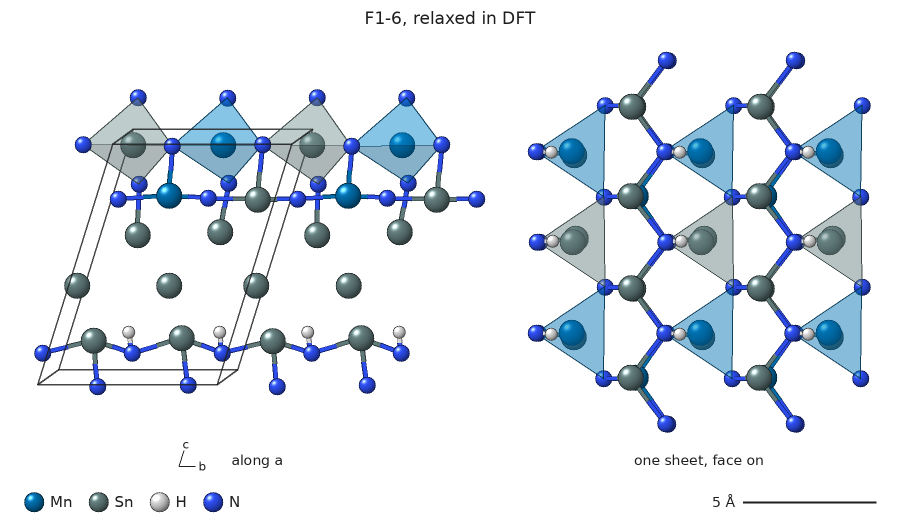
F1-6, relaxed in DFT, seen along a (left) and as one sheet, face on (right), with its conventional cell outlined. Polyhedra are drawn round Mn and Sn where four to nine neighbours enclose it.

Volume 17.21 Å³/atom. Energy +9.8 meV/atom above DFT's lowest, where the learned potential had +9.5 above its own lowest of these.
On the final k-mesh, 5×4×3, the largest force is 0.009 eV/Å.
The gap is 0.00 eV, and the smallest direct one 0.11 eV.
The valence top lies at k = (-0.200, 0.250, 0.000) in the calculated cell's axes in the up spin, and is, by the weights at the k-mesh's own edge, 34% Sn p, 26% N p, 14% Mn d, 13% Sn s and 6% Sn d. Its inverse masses along x, y and z are 2.64, -3.07 and 1.61 per electron mass.
The conduction bottom lies at R_2 in the down spin, and is, by the weights at the k-mesh's own edge, 51% Sn p, 23% Sn s, 8% N p, 7% Mn d and 6% Sn d. Its inverse masses along x, y and z are 9.24, 22.99 and 0.37 per electron mass.
The net moment's size is 10.00 μB for the 18 atoms, with Mn 4.15 and Sn 0.03 to 0.05 in the atoms' spheres.
The relaxation and the bands in r²SCAN+rVV10 took 15758 s on 16 CPU cores (AMD EPYC).
The bands nearest the valence top, in eV from it, for the up spin:
Γ: -2.15 -1.83 -1.63 -1.36 -0.98 -0.66 -0.51 -0.22 0.58 0.78 1.28 1.85 1.98 2.25 2.48 2.93
X: -2.12 -1.71 -1.50 -1.28 -1.25 -0.82 -0.80 -0.66 0.54 0.84 1.39 1.63 1.99 2.29 2.49 2.89
Y: -2.24 -2.06 -1.68 -1.43 -1.33 -0.95 -0.75 -0.29 0.36 1.38 1.82 1.91 2.18 2.47 2.86 3.44
Z: -1.97 -1.89 -1.55 -1.37 -1.04 -0.73 -0.62 -0.43 0.64 1.14 1.33 1.52 1.68 2.04 2.68 2.74
R_2: -1.82 -1.73 -1.56 -1.24 -0.94 -0.64 -0.28 -0.24 0.16 0.74 1.28 1.56 2.14 2.48 2.60 3.33
T_2: -2.22 -2.05 -1.42 -1.26 -0.99 -0.94 -0.69 -0.69 0.71 1.03 1.45 1.93 2.02 2.25 3.19 3.27
U_2: -2.03 -1.79 -1.52 -1.35 -1.26 -1.04 -0.69 -0.48 0.57 0.85 1.22 1.70 2.02 2.21 2.45 2.90
V_2: -1.85 -1.81 -1.62 -1.37 -0.93 -0.55 -0.31 -0.16 0.12 0.71 1.33 1.46 2.22 2.37 2.82 3.38
0.5 of the way from Γ to X: -2.06 -1.86 -1.49 -1.43 -1.05 -0.81 -0.52 -0.05 0.33 1.00 1.33 1.75 1.96 2.09 2.43 2.73
0.5 of the way from Y to Γ: -2.11 -1.83 -1.54 -1.32 -1.06 -0.79 -0.67 -0.37 0.17 1.02 1.45 1.91 2.18 2.41 2.94 3.19
0.5 of the way from Γ to Z: -2.10 -1.82 -1.56 -1.38 -0.98 -0.73 -0.53 -0.39 0.72 0.86 1.32 1.64 1.99 2.11 2.38 2.71
0.5 of the way from R_2 to Γ: -2.16 -1.91 -1.70 -1.18 -1.10 -0.80 -0.52 -0.15 0.33 1.27 1.48 1.67 2.10 2.28 2.74 3.13
0.5 of the way from Γ to T_2: -2.17 -1.90 -1.48 -1.31 -1.06 -0.79 -0.60 -0.36 0.40 1.07 1.57 1.81 2.02 2.24 2.74 3.04
0.5 of the way from U_2 to Γ: -2.11 -1.86 -1.59 -1.40 -0.99 -0.73 -0.61 -0.01 0.30 1.02 1.32 1.76 1.91 2.17 2.37 2.70
0.5 of the way from Γ to V_2: -2.15 -1.95 -1.61 -1.19 -0.92 -0.88 -0.64 -0.15 0.32 1.20 1.47 1.80 2.08 2.27 2.72 3.10
The bands nearest the valence top, in eV from it, for the down spin:
Γ: -3.28 -3.25 -3.08 -2.89 -2.21 -1.67 -0.84 -0.61 0.12 0.64 0.99 1.23 1.37 1.63 1.82 2.21
X: -3.54 -2.94 -2.54 -2.11 -2.04 -1.71 -1.13 -0.97 0.45 0.78 1.14 1.29 1.45 1.68 1.84 2.13
Y: -3.30 -3.19 -3.03 -2.73 -2.56 -2.49 -2.00 -0.69 0.28 0.91 1.16 1.51 1.91 2.07 2.12 2.28
Z: -3.35 -3.16 -2.89 -2.43 -2.26 -1.81 -1.11 -0.72 0.35 0.64 0.89 1.23 1.41 1.71 1.91 2.09
R_2: -3.48 -3.40 -2.68 -2.50 -1.53 -1.46 -0.72 -0.34 -0.22 0.75 1.03 1.20 1.74 2.09 2.19 2.27
T_2: -3.35 -3.28 -2.93 -2.65 -2.51 -2.26 -2.02 -0.79 0.59 1.03 1.11 1.45 1.68 1.90 2.25 2.34
U_2: -3.39 -3.12 -2.50 -2.11 -2.02 -1.73 -1.14 -0.95 0.60 0.75 0.82 1.39 1.51 1.71 1.83 2.14
V_2: -3.47 -3.44 -2.67 -2.49 -1.55 -1.49 -0.72 -0.30 -0.20 0.74 1.13 1.20 1.75 1.91 2.14 2.26
0.5 of the way from Γ to X: -3.44 -3.04 -2.95 -2.72 -2.09 -1.75 -0.97 -0.37 0.23 0.83 1.09 1.29 1.50 1.60 1.83 1.95
0.5 of the way from Y to Γ: -3.32 -3.18 -3.12 -2.77 -2.04 -1.97 -1.78 -0.54 0.12 0.45 1.21 1.52 1.59 1.96 2.08 2.21
0.5 of the way from Γ to Z: -3.33 -3.21 -2.97 -2.68 -2.22 -1.74 -0.95 -0.73 0.36 0.61 0.96 1.26 1.40 1.55 1.85 2.21
0.5 of the way from R_2 to Γ: -3.44 -3.30 -2.80 -2.62 -2.26 -1.95 -1.02 -0.52 0.17 0.92 1.22 1.50 1.73 1.85 1.97 2.15
0.5 of the way from Γ to T_2: -3.30 -3.17 -3.06 -2.65 -2.21 -1.95 -1.79 -0.52 0.37 0.65 1.17 1.45 1.68 1.81 1.91 2.19
0.5 of the way from U_2 to Γ: -3.39 -3.08 -2.97 -2.69 -2.10 -1.77 -0.97 -0.34 0.18 0.81 1.10 1.37 1.42 1.66 1.76 2.09
0.5 of the way from Γ to V_2: -3.48 -3.21 -2.81 -2.64 -2.22 -1.96 -1.03 -0.48 0.22 0.72 1.18 1.54 1.75 1.88 2.07 2.20
The density of states per eV and atom, smeared by 0.1 eV, against the energy in eV from the valence top. An orbital's share counts only what lies in the atoms' spheres. Energies with no states are left out. Columns: total, N p, Mn d, Sn s, Sn p, up, down.
-8.0: 0.26 0.05 0.00 0.05 0.02 0.13 0.13
-7.8: 0.26 0.06 0.00 0.05 0.02 0.13 0.13
-7.6: 0.22 0.05 0.00 0.04 0.02 0.11 0.11
-7.4: 0.25 0.06 0.00 0.04 0.02 0.14 0.11
-7.2: 0.30 0.06 0.00 0.05 0.02 0.16 0.15
-7.0: 0.33 0.07 0.01 0.06 0.02 0.18 0.15
-6.8: 0.32 0.07 0.01 0.06 0.02 0.15 0.17
-6.6: 0.22 0.05 0.00 0.04 0.02 0.09 0.13
-6.4: 0.21 0.05 0.01 0.03 0.02 0.14 0.07
-6.2: 0.31 0.07 0.01 0.05 0.03 0.18 0.13
-6.0: 0.35 0.09 0.02 0.04 0.04 0.20 0.15
-5.8: 0.36 0.11 0.02 0.03 0.04 0.20 0.17
-5.6: 0.42 0.14 0.03 0.03 0.05 0.24 0.18
-5.4: 0.47 0.15 0.05 0.02 0.05 0.29 0.17
-5.2: 0.50 0.17 0.06 0.02 0.06 0.32 0.18
-5.0: 0.54 0.19 0.06 0.01 0.06 0.32 0.22
-4.8: 0.64 0.23 0.09 0.01 0.07 0.36 0.28
-4.6: 0.66 0.24 0.11 0.01 0.07 0.40 0.26
-4.4: 0.62 0.22 0.09 0.01 0.07 0.33 0.29
-4.2: 0.55 0.21 0.07 0.01 0.06 0.29 0.27
-4.0: 0.49 0.18 0.05 0.01 0.06 0.20 0.28
-3.8: 0.44 0.14 0.07 0.01 0.05 0.21 0.23
-3.6: 0.49 0.15 0.09 0.01 0.05 0.22 0.28
-3.4: 0.62 0.18 0.13 0.01 0.07 0.27 0.36
-3.2: 0.53 0.11 0.17 0.01 0.06 0.32 0.21
-3.0: 0.49 0.08 0.19 0.01 0.06 0.35 0.14
-2.8: 0.55 0.09 0.21 0.02 0.07 0.37 0.18
-2.6: 0.50 0.08 0.16 0.02 0.08 0.32 0.18
-2.4: 0.36 0.06 0.10 0.02 0.06 0.22 0.14
-2.2: 0.41 0.06 0.10 0.02 0.08 0.26 0.14
-2.0: 0.41 0.06 0.09 0.02 0.07 0.26 0.14
-1.8: 0.32 0.05 0.06 0.02 0.06 0.18 0.14
-1.6: 0.30 0.04 0.08 0.01 0.05 0.21 0.09
-1.4: 0.33 0.05 0.08 0.01 0.06 0.24 0.09
-1.2: 0.29 0.04 0.08 0.01 0.05 0.23 0.05
-1.0: 0.35 0.05 0.07 0.01 0.07 0.21 0.14
-0.8: 0.35 0.06 0.08 0.01 0.07 0.25 0.10
-0.6: 0.32 0.05 0.06 0.02 0.06 0.24 0.08
-0.4: 0.22 0.03 0.03 0.02 0.05 0.14 0.08
-0.2: 0.10 0.01 0.01 0.01 0.02 0.09 0.01
0.0: 0.06 0.01 0.00 0.01 0.01 0.04 0.02
0.2: 0.13 0.01 0.01 0.01 0.03 0.04 0.09
0.4: 0.21 0.02 0.01 0.02 0.04 0.08 0.12
0.6: 0.20 0.02 0.01 0.01 0.04 0.09 0.11
0.8: 0.25 0.02 0.02 0.02 0.06 0.10 0.14
1.0: 0.28 0.02 0.03 0.02 0.06 0.12 0.16
1.2: 0.34 0.03 0.03 0.02 0.07 0.14 0.20
1.4: 0.38 0.03 0.05 0.02 0.08 0.16 0.22
1.6: 0.43 0.04 0.06 0.03 0.09 0.18 0.25
1.8: 0.48 0.04 0.09 0.03 0.09 0.18 0.30
2.0: 0.54 0.04 0.12 0.03 0.10 0.22 0.32
2.2: 0.62 0.05 0.18 0.03 0.10 0.22 0.39
2.4: 0.59 0.04 0.20 0.03 0.09 0.18 0.41
2.6: 0.56 0.04 0.20 0.02 0.08 0.14 0.41
2.8: 0.54 0.05 0.18 0.02 0.08 0.15 0.39
3.0: 0.51 0.05 0.15 0.02 0.08 0.17 0.34
3.2: 0.49 0.04 0.14 0.02 0.08 0.18 0.32
3.4: 0.52 0.05 0.15 0.02 0.10 0.19 0.33
3.6: 0.56 0.05 0.16 0.02 0.11 0.20 0.35
3.8: 0.45 0.04 0.10 0.02 0.10 0.17 0.28
4.0: 0.44 0.04 0.06 0.02 0.11 0.19 0.25
4.2: 0.39 0.04 0.04 0.02 0.10 0.18 0.21
4.4: 0.36 0.04 0.04 0.01 0.09 0.17 0.18
4.6: 0.38 0.04 0.03 0.01 0.10 0.18 0.20
4.8: 0.36 0.04 0.03 0.01 0.09 0.17 0.19
5.0: 0.43 0.05 0.03 0.02 0.11 0.21 0.22
5.2: 0.36 0.04 0.02 0.01 0.09 0.18 0.18

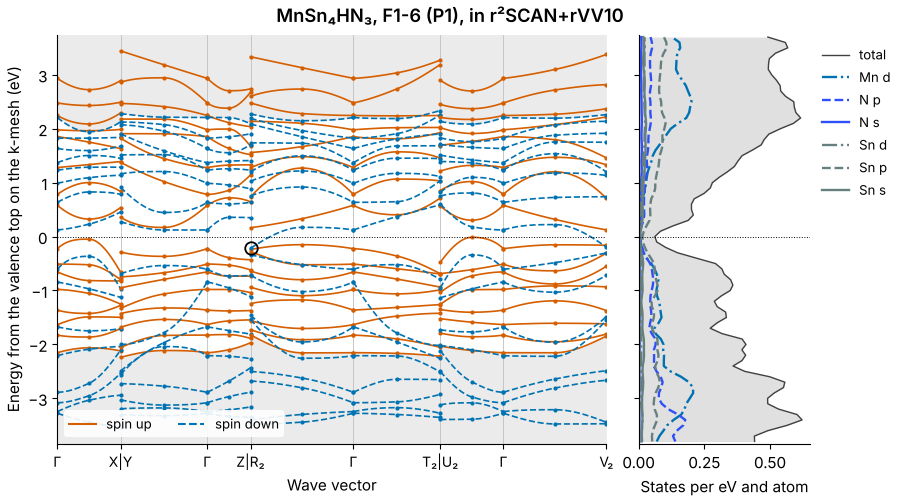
Bands and density of states of F1-6, in its cell of 18 atoms. The gap is 0.00 eV and indirect. The valence top lies at k = (-0.20, 0.25, 0.00) in the calculated cell's axes with most weight on Sn p, and the conduction bottom at R₂ with most on Sn p. Dots are calculated levels and lines join them in order of energy; only 16 bands round the valence top were kept for each spin, and any others lie in the grey areas. A ring marks the conduction bottom.
